# Phonon polaritons: Ra2HoIn2I13, polymorph S1

The nominal charges in Ra2HoIn2I13 are Ra +2, Ho +3, In +3 and I -1.

The modes are from r²SCAN+rVV10, and the response to a field from r²SCAN, in our DFT code. The log of the vibrations tells of the 4f electrons.

Light and a polar vibration of the same frequency mix into a phonon polariton. Its wave vector is k = 2πν√ε(ν), where ε(ν) is ε∞ plus each mode's S/(ν₀² − ν²). The strengths S follow from the Born charges and the modes, and are printed in the log of the infrared spectrum.

With ε∞ of 3.785, 3.843 and 3.805 along x, y and z, and without damping, these give the following. A dash marks a negative permittivity, at which no wave travels. Only the diagonal is used, which is approximate in a crystal of this low symmetry.

| cm⁻¹ | ε xx | ε yy | ε zz | k/2π along x, y, z's fields (cm⁻¹) |
| --- | --- | --- | --- | --- |
| 5.4 | 6.49 | 6.59 | 7.06 | 14 14 14 |
| 10.4 | 6.74 | 6.77 | 8.54 | 27 27 30 |
| 15.4 | 6.21 | 6.66 | 7.09 | 38 40 41 |
| 20.4 | 6.82 | 6.92 | 7.06 | 53 54 54 |
| 25.4 | 4.89 | 7.48 | 5.38 | 56 69 59 |
| 30.4 | 6.95 | 8.72 | 6.32 | 80 90 76 |
| 35.4 | 6.40 | 6.62 | 8.02 | 90 91 100 |
| 40.4 | 6.43 | 7.08 | 7.85 | 102 107 113 |
| 45.4 | 6.91 | 7.08 | 6.03 | 119 121 111 |
| 50.4 | 3.96 | 4.08 | -5.46 | 100 102 – |
| 55.4 | -6.41 | 1.30 | -45.15 | – 63 – |
| 60.4 | 6.50 | 5.68 | 7.60 | 154 144 166 |
| 65.4 | 6.31 | 5.87 | 3.89 | 164 158 129 |
| 70.4 | 27.72 | 16.06 | 178.88 | 371 282 942 |
| 75.4 | -11.32 | 1.51 | 18.98 | – 93 328 |
| 80.4 | -1.58 | 15.02 | -2.92 | – 312 – |
| 85.4 | 9.84 | 26.35 | 3.77 | 268 438 166 |
| 90.4 | 0.50 | -0.65 | 1.01 | 64 – 91 |
| 95.4 | 2.19 | 1.73 | 2.40 | 141 126 148 |
| 100.4 | 3.03 | 2.76 | 3.74 | 175 167 194 |
| 105.4 | 3.69 | 3.35 | 3.63 | 203 193 201 |
| 110.4 | 4.03 | 4.12 | 3.84 | 222 224 216 |
| 115.4 | 4.28 | 3.99 | 4.25 | 239 231 238 |
| 120.4 | 4.69 | 4.17 | 4.70 | 261 246 261 |
| 125.4 | 5.25 | 4.77 | 5.00 | 287 274 280 |
| 130.4 | 7.22 | 5.85 | 6.38 | 350 315 329 |
| 135.4 | 6.45 | 5.76 | 5.54 | 344 325 319 |
| 140.4 | 12.77 | 9.06 | 10.91 | 502 423 464 |
| 145.4 | -3.48 | 10.45 | -16.05 | – 470 – |
| 150.4 | 1.05 | -0.34 | 1.80 | 154 – 202 |
| 155.4 | 0.29 | 1.21 | 1.20 | 84 171 171 |
| 160.4 | 2.21 | 2.72 | 2.96 | 238 265 276 |
| 165.4 | 1.51 | 2.79 | 1.55 | 203 276 206 |
| 170.4 | 2.65 | 3.90 | 2.70 | 278 337 280 |
| 175.4 | 3.87 | 6.25 | 3.25 | 345 438 316 |
| 180.4 | 0.86 | -2.14 | 3.76 | 167 – 350 |
| 185.4 | 3.67 | 2.45 | 6.50 | 355 290 473 |
| 190.4 | 2.15 | 2.64 | 2.20 | 279 309 282 |
| 195.4 | 3.13 | 4.09 | 3.58 | 345 395 370 |
| 200.4 | 1.11 | -1.61 | 5.55 | 211 – 472 |
| 205.4 | 2.05 | 1.76 | -3.39 | 294 272 – |
| 210.4 | 2.60 | 2.39 | 1.50 | 340 325 258 |
| 215.4 | 2.79 | 2.66 | 2.23 | 360 351 322 |
| 220.4 | 2.91 | 2.82 | 2.56 | 376 370 352 |
| 225.4 | 3.00 | 2.94 | 2.75 | 390 386 374 |
| 230.4 | 3.06 | 3.03 | 2.88 | 403 401 391 |
| 235.4 | 3.12 | 3.10 | 2.98 | 416 415 406 |
| 240.4 | 3.17 | 3.16 | 3.06 | 428 427 420 |
| 245.4 | 3.21 | 3.21 | 3.12 | 440 440 433 |
| 250.4 | 3.25 | 3.26 | 3.17 | 451 452 446 |
| 255.4 | 3.28 | 3.29 | 3.22 | 463 464 458 |

Where some of the whole tensor's principal values are negative and others positive the crystal is hyperbolic, and guides light on cones. These are the ranges over which the number of negative values stays the same, leaving out those narrower than 3 cm⁻¹:

| From (cm⁻¹) | To (cm⁻¹) | Signs |
| --- | --- | --- |
| 76 | 80 | one principal value negative |
| 152 | 157 | one principal value negative |
| 179 | 182 | one principal value negative |
| 204 | 207 | one principal value negative |

A flat face binds a surface polariton near where ε rises through −1, and a small sphere resonates where it rises through −2. Taking each axis as if it were isotropic, and leaving out crossings that lie within 1 cm⁻¹ of a mode with strength along that axis:

| Axis | ε = −1 (cm⁻¹) | ε = −2 (cm⁻¹) |
| --- | --- | --- |
| x | 146, 154 | 146, 153 |
| y | 90, 153, 181, 201 | 89, 180, 200 |
| z | 78, 81, 88, 149, 153, 188, 206 | 78, 81, 87, 206 |

With a break of under 0.5 cm⁻¹ taken as none, the widest band in which ε is under −1 is 146.8–149.7 cm⁻¹ along x, 85.8–90.0 cm⁻¹ along y and 144.2–148.6 cm⁻¹ along z. Such a band can end within 1 cm⁻¹ of a mode, and so at a crossing that the table leaves out.

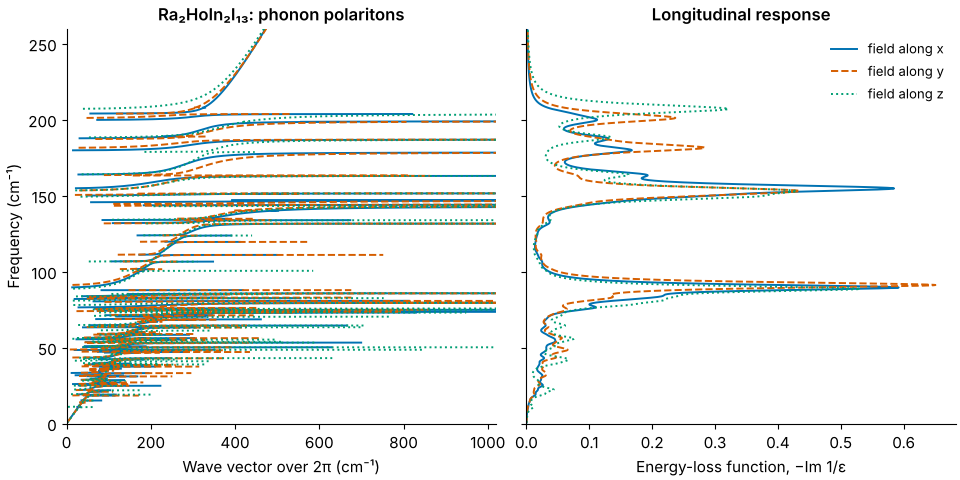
Left: the dispersion of light in polymorph S1 of Ra2HoIn2I13, without damping, for a field along each Cartesian axis. No wave travels where a curve is missing. Right: the energy-loss function with the assumed widths, which peaks at the longitudinal frequencies.

The widest ranges over which it is hyperbolic without a break, on a grid with steps of 0.04 cm⁻¹, are 151–157, 75–80 and 143–147 cm⁻¹.
